# Permittivity and Born charges: RbXeF3, polymorph S2

The nominal charges in RbXeF3 are Rb +1, Xe +2 and F -1.

## The electrons' response

A steady field polarises the electrons while the nuclei stay where they are. Density-functional perturbation theory gives that response, local fields included, here in r²SCAN in our DFT code, starting from a mesh of 7×4×2 k-points. The cell is the one that was relaxed for the vibrations, in r²SCAN+rVV10, and the axes are its Cartesian ones. The gap in this run is 1.85 eV.

It printed the following, with the sites numbered from 0 in the order F1, F2, F3, F4, F5, F6, F7, F8, F9, F10, F11, F12, Rb1, Rb2, Rb3, Rb4, Xe1, Xe2, Xe3, Xe4.

```
  ε∞ (high-frequency dielectric tensor):
        2.215063     0.000000     0.000000
        0.000000     3.052648    -0.000000
        0.000000    -0.000000     2.326342
  Born effective charges Z* (e; rows j = field, columns β = displacement):
    site 0:
        -0.54719    0.00000   -0.00000
        -0.00000   -2.10957    0.00396
         0.00000    0.03387   -0.60686
    site 1:
        -0.53857    0.00000    0.00000
        -0.00000   -2.08389   -0.15867
         0.00000   -0.31021   -0.63316
    site 2:
        -1.19645    0.00000   -0.00000
         0.00000   -1.25745    0.11111
         0.00000    0.05951   -1.22666
    site 3:
        -0.53857    0.00000    0.00000
        -0.00000   -2.08389   -0.15867
         0.00000   -0.31021   -0.63316
    site 4:
        -0.53857   -0.00000    0.00000
        -0.00000   -2.08389    0.15867
         0.00000    0.31021   -0.63316
    site 5:
        -1.19645   -0.00000   -0.00000
        -0.00000   -1.25745   -0.11111
        -0.00000   -0.05951   -1.22666
    site 6:
        -0.54719   -0.00000   -0.00000
        -0.00000   -2.10957   -0.00396
        -0.00000   -0.03387   -0.60686
    site 7:
        -0.53857    0.00000   -0.00000
         0.00000   -2.08389    0.15867
        -0.00000    0.31021   -0.63316
    site 8:
        -0.54719    0.00000   -0.00000
        -0.00000   -2.10957    0.00396
         0.00000    0.03387   -0.60686
    site 9:
        -1.19645    0.00000   -0.00000
         0.00000   -1.25745    0.11111
         0.00000    0.05951   -1.22666
    site 10:
        -1.19645    0.00000    0.00000
         0.00000   -1.25745   -0.11111
         0.00000   -0.05951   -1.22666
    site 11:
        -0.54719    0.00000    0.00000
         0.00000   -2.10957   -0.00396
         0.00000   -0.03387   -0.60686
    site 12:
         1.40225    0.00000    0.00000
        -0.00000    1.38533    0.00000
        -0.00000   -0.00000    1.01259
    site 13:
         1.20510   -0.00000    0.00000
        -0.00000    1.21883    0.00000
        -0.00000   -0.00000    1.19338
    site 14:
         1.20510   -0.00000    0.00000
        -0.00000    1.21883    0.00000
        -0.00000   -0.00000    1.19338
    site 15:
         1.40225    0.00000    0.00000
        -0.00000    1.38533    0.00000
        -0.00000   -0.00000    1.01259
    site 16:
         1.12688    0.00000    0.00000
         0.00000    4.24582    0.00000
        -0.00000   -0.00000    1.18508
    site 17:
         0.83017    0.00000   -0.00000
        -0.00000    4.05184    0.00000
        -0.00000   -0.00000    1.54231
    site 18:
         0.83017    0.00000   -0.00000
        -0.00000    4.05184    0.00000
        -0.00000   -0.00000    1.54231
    site 19:
         1.12688    0.00000    0.00000
         0.00000    4.24582    0.00000
        -0.00000   -0.00000    1.18508
  Z* charge neutrality: 1.961e-2 e pre-enforcement
  solved inside a basis spanned on kpoints, on 8×4×2 k-points, taken by the longest dipole's decay: ε∞ is read to err by 1.1e-2, Z* by 6.8e-2 e
```

From the change between its meshes, our DFT code puts the error of ε∞ at 0.011 and that of the charges at 0.068 e.

The principal values of the electronic permittivity ε∞ are 2.215, 2.326 and 3.053, with a mean of 2.531. Their square roots, 1.488, 1.525 and 1.747, are the refractive indices well below the gap and above the vibrations.

## Born charges

A Born charge Z*(αβ) is the dipole along α that appears for each Å that the atom moves along β, which is also the force along β in a field along α. The charges have to sum to zero over the cell. Our DFT code's raw ones missed that by 0.02 e, which it took off itself. The printed tensors come to the following in e, for one atom of each site:

| Site | Atoms | Mean | Principal values of the symmetric part |
| --- | --- | --- | --- |
| F1 | 4 | -1.088 | -2.11 -0.61 -0.55 |
| F2 | 4 | -1.085 | -2.12 -0.60 -0.54 |
| F3 | 4 | -1.227 | -1.33 -1.20 -1.16 |
| Rb1 | 2 | 1.267 | 1.01 1.39 1.40 |
| Rb2 | 2 | 1.206 | 1.19 1.21 1.22 |
| Xe1 | 2 | 2.186 | 1.13 1.19 4.25 |
| Xe2 | 2 | 2.141 | 0.83 1.54 4.05 |

The mean Born charges are -1.13 on F (nominally -1), +1.24 on Rb (nominally +1) and +2.16 on Xe (nominally +2). A Born charge differs from the ion's own charge because electrons shift along the bonds as their lengths change. The nominal charges are only those assumed for the formula, and needn't be the ions' own.

## The lattice's part

In a slow field the ions move too, along the modes that were calculated for the vibrations at Γ. A mode with the mass-weighted eigenvector e has the dipole p(α) = Σ Z*(αβ) e(β)/√m, summed over the atoms, and adds 4π(e²/4πε₀) p(α) p(β)/(V ω²) to the permittivity, where e²/4πε₀ = 14.400 eV Å.

For the mode that adds most, at 164 cm⁻¹ (B1u), |p|² is 0.54711 e²/amu, ω² is 0.09932 eV/Å²/amu and V is 410.59 Å³. So it adds 4π × 14.400 × 0.54711/(410.59 × 0.09932) = 2.428 to the trace, or 0.809 to the mean. All the real modes that carry a dipole follow.

| cm⁻¹ | Symmetry | Dipole p (e/√amu) | Δε xx | yy | zz | yz | xz | xy | Mean |
| --- | --- | --- | --- | --- | --- | --- | --- | --- | --- |
| 29.1 | B3u | 0.0057 0.0000 0.0000 | 0.005 | 0.000 | 0.000 | 0.000 | 0.000 | 0.000 | 0.002 |
| 31.4 | B2u | 0.0000 0.0263 0.0000 | 0.000 | 0.084 | 0.000 | 0.000 | 0.000 | 0.000 | 0.028 |
| 51.9 | B1u | 0.0000 0.0000 0.0352 | 0.000 | 0.000 | 0.055 | 0.000 | 0.000 | 0.000 | 0.018 |
| 57.7 | B3u | 0.0151 0.0000 0.0000 | 0.008 | 0.000 | 0.000 | 0.000 | 0.000 | 0.000 | 0.003 |
| 64.7 | B2u | 0.0000 0.0566 0.0000 | 0.000 | 0.092 | 0.000 | 0.000 | 0.000 | 0.000 | 0.031 |
| 68.5 | B1u | 0.0000 0.0000 0.0947 | 0.000 | 0.000 | 0.229 | 0.000 | 0.000 | 0.000 | 0.076 |
| 83.3 | B3u | 0.0499 0.0000 0.0000 | 0.043 | 0.000 | 0.000 | 0.000 | 0.000 | 0.000 | 0.014 |
| 96.0 | B2u | 0.0000 -0.1909 0.0000 | 0.000 | 0.474 | 0.000 | 0.000 | 0.000 | 0.000 | 0.158 |
| 99.9 | B1u | 0.0000 0.0000 0.1201 | 0.000 | 0.000 | 0.173 | 0.000 | 0.000 | 0.000 | 0.058 |
| 102.7 | B2u | 0.0000 -0.0016 0.0000 | 0.000 | 0.000 | 0.000 | 0.000 | 0.000 | 0.000 | 0.000 |
| 113.4 | B2u | 0.0000 0.2011 0.0000 | 0.000 | 0.377 | 0.000 | 0.000 | 0.000 | 0.000 | 0.126 |
| 155.1 | B2u | 0.0000 -0.4735 0.0000 | 0.000 | 1.117 | 0.000 | 0.000 | 0.000 | 0.000 | 0.372 |
| 164.3 | B1u | 0.0000 0.0000 0.7397 | 0.000 | 0.000 | 2.428 | 0.000 | 0.000 | 0.000 | 0.809 |
| 173.8 | B3u | -0.5552 0.0000 0.0000 | 1.223 | 0.000 | 0.000 | 0.000 | 0.000 | 0.000 | 0.408 |
| 199.1 | B2u | 0.0000 -0.3605 0.0000 | 0.000 | 0.393 | 0.000 | 0.000 | 0.000 | 0.000 | 0.131 |
| 199.8 | B3u | -0.4715 0.0000 0.0000 | 0.667 | 0.000 | 0.000 | 0.000 | 0.000 | 0.000 | 0.222 |
| 215.6 | B3u | 0.0456 0.0000 0.0000 | 0.005 | 0.000 | 0.000 | 0.000 | 0.000 | 0.000 | 0.002 |
| 236.9 | B1u | 0.0000 0.0000 0.0978 | 0.000 | 0.000 | 0.020 | 0.000 | 0.000 | 0.000 | 0.007 |
| 247.9 | B1u | 0.0000 0.0000 0.0671 | 0.000 | 0.000 | 0.009 | 0.000 | 0.000 | 0.000 | 0.003 |
| 272.4 | B1u | 0.0000 0.0000 -0.1052 | 0.000 | 0.000 | 0.018 | 0.000 | 0.000 | 0.000 | 0.006 |
| 462.8 | B2u | 0.0000 1.5344 0.0000 | 0.000 | 1.317 | 0.000 | 0.000 | 0.000 | 0.000 | 0.439 |
| 478.7 | B1u | 0.0000 0.0000 -0.1339 | 0.000 | 0.000 | 0.009 | 0.000 | 0.000 | 0.000 | 0.003 |
| 491.3 | B2u | 0.0000 -0.0850 0.0000 | 0.000 | 0.004 | 0.000 | 0.000 | 0.000 | 0.000 | 0.001 |
| 507.4 | B1u | 0.0000 0.0000 0.0128 | 0.000 | 0.000 | 0.000 | 0.000 | 0.000 | 0.000 | 0.000 |

With ε∞, the static permittivity is:

```
4.167  0.000  0.000
0.000  6.910  0.000
0.000  0.000  5.268
```

Its principal values are 4.17, 5.27 and 6.91, with a mean of 5.45, of which the lattice gives 54%. It is the value at fixed cell shape, harmonic and at 0 K.

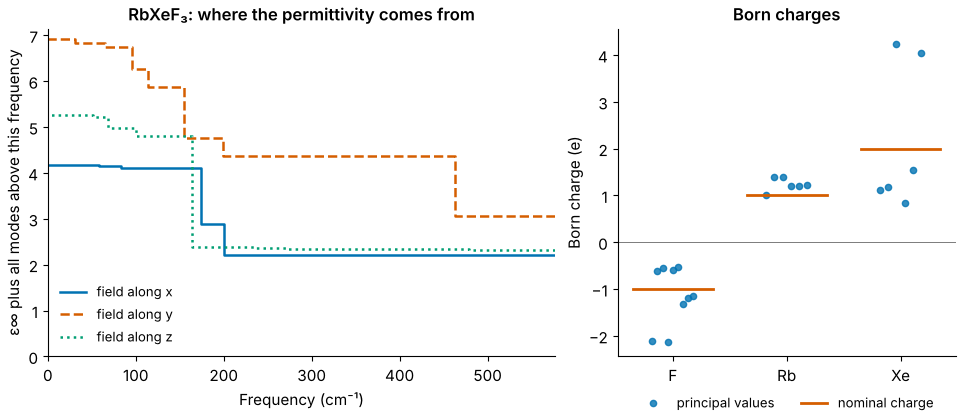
Left: the diagonal entries of the permittivity of polymorph S2 of RbXeF3, as ε∞ plus what each real polar mode adds, summed from the highest mode down, so that they reach the static values at zero frequency. Right: the three principal values of the Born charge of each site, by element.

## Longitudinal modes

A long longitudinal wave of polarisation carries its own field, which stiffens it. For a wave along the unit vector q, the dynamical matrix gains 4π(e²/4πε₀) (q·p)(q·p)′/(V q·ε∞·q) between any two polar modes. The table has the polar modes' frequencies in cm⁻¹, in order, without that field and for waves along each axis. A row needn't be one mode throughout, since the field mixes them.

| No field | q along x | q along y | q along z |
| --- | --- | --- | --- |
| 29.1 | 29.1 | 29.1 | 29.1 |
| 31.4 | 31.4 | 31.6 | 31.4 |
| 51.9 | 51.9 | 51.9 | 52.1 |
| 57.7 | 57.8 | 57.7 | 57.7 |
| 64.7 | 64.7 | 65.1 | 64.7 |
| 68.5 | 68.5 | 68.5 | 69.9 |
| 83.3 | 83.6 | 83.3 | 83.3 |
| 96.0 | 96.0 | 98.7 | 96.0 |
| 99.9 | 99.9 | 99.9 | 101.3 |
| 102.7 | 102.7 | 102.7 | 102.7 |
| 113.4 | 113.4 | 116.6 | 113.4 |
| 155.1 | 155.1 | 164.3 | 155.1 |
| 164.3 | 164.3 | 170.1 | 173.8 |
| 173.8 | 187.1 | 173.8 | 199.1 |
| 199.1 | 199.1 | 199.8 | 199.8 |
| 199.8 | 215.5 | 211.2 | 215.6 |
| 215.6 | 236.9 | 215.6 | 227.5 |
| 236.9 | 247.9 | 236.9 | 242.0 |
| 247.9 | 253.1 | 247.9 | 250.6 |
| 272.4 | 272.4 | 272.4 | 275.3 |
| 462.8 | 462.8 | 478.7 | 462.8 |
| 478.7 | 478.7 | 491.2 | 479.9 |
| 491.3 | 491.3 | 507.4 | 491.3 |
| 507.4 | 507.4 | 559.4 | 507.4 |

The Lyddane–Sachs–Teller relation checks the bookkeeping: the product of the squared frequencies with the field, over that without it, has to equal ε(0)/ε∞ along q. Along x the product is 1.881, and 4.167/2.215 = 1.881. Along y the product is 2.264, and 6.910/3.053 = 2.264. Along z the product is 2.264, and 5.268/2.326 = 2.264.

Over all directions the highest polar vibration reaches 559 cm⁻¹, against 507 without the field.

## Error bars

The response was calculated again on the same structure in HSE06, from a mesh of 4×2×1, to see how much rests on the functional. That run printed:

```
  ε∞ (high-frequency dielectric tensor):
        2.148799     0.000000     0.000000
        0.000000     2.932307     0.000000
       -0.000000    -0.000000     2.169909
  Born effective charges Z* (e; rows j = field, columns β = displacement):
    site 0:
        -0.56510    0.00000    0.00000
         0.00000   -2.18926    0.00048
        -0.00000    0.02115   -0.60274
    site 1:
        -0.55861   -0.00000   -0.00000
         0.00000   -2.14601   -0.15814
         0.00000   -0.15756   -0.62236
    site 2:
        -1.20654    0.00000    0.00000
        -0.00000   -1.25901    0.09278
        -0.00000    0.04990   -1.22247
    site 3:
        -0.55861   -0.00000   -0.00000
         0.00000   -2.14601   -0.15814
         0.00000   -0.15756   -0.62236
    site 4:
        -0.55861   -0.00000    0.00000
        -0.00000   -2.14601    0.15814
         0.00000    0.15756   -0.62236
    site 5:
        -1.20654   -0.00000   -0.00000
        -0.00000   -1.25901   -0.09278
        -0.00000   -0.04990   -1.22247
    site 6:
        -0.56510   -0.00000   -0.00000
        -0.00000   -2.18926   -0.00048
        -0.00000   -0.02115   -0.60274
    site 7:
        -0.55861    0.00000   -0.00000
         0.00000   -2.14601    0.15814
        -0.00000    0.15756   -0.62236
    site 8:
        -0.56510    0.00000    0.00000
         0.00000   -2.18926    0.00048
        -0.00000    0.02115   -0.60274
    site 9:
        -1.20654    0.00000    0.00000
        -0.00000   -1.25901    0.09278
        -0.00000    0.04990   -1.22247
    site 10:
        -1.20654    0.00000    0.00000
         0.00000   -1.25901   -0.09278
         0.00000   -0.04990   -1.22247
    site 11:
        -0.56510    0.00000    0.00000
         0.00000   -2.18926   -0.00048
         0.00000   -0.02115   -0.60274
    site 12:
         1.40517    0.00000    0.00000
        -0.00000    1.36783   -0.00000
         0.00000   -0.00000    1.04583
    site 13:
         1.20905    0.00000    0.00000
        -0.00000    1.23651   -0.00000
         0.00000   -0.00000    1.18088
    site 14:
         1.20905    0.00000    0.00000
        -0.00000    1.23651   -0.00000
         0.00000   -0.00000    1.18088
    site 15:
         1.40517    0.00000    0.00000
        -0.00000    1.36783   -0.00000
         0.00000   -0.00000    1.04583
    site 16:
         1.15982    0.00000   -0.00000
         0.00000    4.40452   -0.00000
        -0.00000   -0.00000    1.18033
    site 17:
         0.88647   -0.00000    0.00000
         0.00000    4.17970   -0.00000
         0.00000   -0.00000    1.48812
    site 18:
         0.88647   -0.00000    0.00000
         0.00000    4.17970   -0.00000
         0.00000   -0.00000    1.48812
    site 19:
         1.15982    0.00000   -0.00000
         0.00000    4.40452   -0.00000
        -0.00000   -0.00000    1.18033
  Z* charge neutrality: 3.526e-3 e pre-enforcement
```

Its mean ε∞ is 2.4170, and its Born charges differ from the first run's by at most 0.159 e. Our DFT code warns that this run's mesh is coarse for a field.

The mean of ε∞ is 2.53 ± 0.02. Worked out again, it changes by 0.011 with ε∞ raised by the program's estimate of its error. With the field's response in HSE06 instead it is 2.42, which the error bar leaves out.

The mean static permittivity is 5.45 ± 0.10. Worked out again, it changes by 0.008 with every frequency raised by 0.10%, as the tests moved the first frozen mode, with its noise added in quadrature; by 0.094 with the Born charges raised by the program's estimate of their error; by 0.011 with ε∞ raised by the program's estimate of its error. In quadrature those give 0.095. With the field's response in HSE06 instead it is 5.34, which the error bar leaves out.

The error bars are numerical, and rounded up. They leave out the functional's own error, which is usually the larger, and all effects of temperature.

```
Our DFT code, r²SCAN, ε∞ and the Born charges: 20 atoms (Pmmn at rest), 7×4×2 k-points, 500 eV, 4.8 min on 16 CPU threads (Intel(R) Xeon(R) Processor @ 2.30GHz)
Our DFT code, HSE06, ε∞ and the Born charges: 20 atoms (Pmmn at rest), 4×2×1 k-points, 500 eV, 12.4 min on 16 CPU threads (Intel(R) Xeon(R) Processor @ 2.30GHz)
```

## Limits

The static value is harmonic, at 0 K and fixed cell shape, and leaves out any conduction by ions or electrons. The gap in r²SCAN is 1.85 eV. Such functionals usually make gaps too narrow, which makes ε∞ too high.
